# Permittivity and Born charges: Rb3Cu2SeBr3, polymorph S1

The nominal charges in Rb3Cu2SeBr3 are Rb +1, Cu +1, Se -2 and Br -1.

## The electrons' response

A steady field polarises the electrons while the nuclei stay where they are. Density-functional perturbation theory gives that response, local fields included, here in r²SCAN in our DFT code, starting from a mesh of 5×4×1 k-points. The cell is the one that was relaxed for the vibrations, in r²SCAN+rVV10, and the axes are its Cartesian ones. The gap in this run is 1.03 eV.

It returned the following, as our script lays it out, with the sites numbered from 0 in the order Cu1, Cu2, Cu3, Cu4, Cu5, Cu6, Cu7, Cu8, Se1, Se2, Se3, Se4, Br1, Br2, Br3, Br4, Br5, Br6, Br7, Br8, Br9, Br10, Br11, Br12, Rb1, Rb2, Rb3, Rb4, Rb5, Rb6, Rb7, Rb8, Rb9, Rb10, Rb11, Rb12.

```
  ε∞ (high-frequency dielectric tensor):
        4.321834     0.000009    -0.012222
        0.000009     3.819005     0.000008
       -0.012222     0.000008     2.870305
  Born effective charges Z* (e; rows j = field, columns β = displacement):
    site 0:
          0.707269    -0.416534    -0.032147
         -0.458512     0.459838    -0.052218
         -0.078938     0.043681     0.789615
    site 1:
          0.846824    -0.489140    -0.047235
         -0.032958     0.951602     0.036399
         -0.025071     0.007155     0.142489
    site 2:
          0.863708     0.167706    -0.293441
          0.275085     0.379376    -0.097898
         -0.106033    -0.005659     0.240087
    site 3:
          0.707239     0.416543    -0.032141
          0.458522     0.459868     0.052211
         -0.078928    -0.043689     0.789615
    site 4:
          0.846806     0.489137    -0.047225
          0.032955     0.951621    -0.036386
         -0.025070    -0.007141     0.142488
    site 5:
          0.842060     0.067274     0.386363
          0.230140     0.349477     0.147109
          0.142222    -0.003244     0.200902
    site 6:
          0.863723    -0.167683    -0.293447
         -0.275067     0.379359     0.097890
         -0.106038     0.005657     0.240089
    site 7:
          0.842071    -0.067264     0.386367
         -0.230126     0.349470    -0.147093
          0.142217     0.003251     0.200900
    site 8:
         -1.734119     0.214977     0.290392
          0.339223    -1.212470    -0.070892
         -0.085144    -0.058749    -0.481939
    site 9:
         -1.734100    -0.215000     0.290386
         -0.339240    -1.212491     0.070889
         -0.085153     0.058732    -0.481937
    site 10:
         -1.814986     0.158347    -0.437824
          0.380465    -1.195457     0.060877
          0.071085     0.087211    -0.580077
    site 11:
         -1.814968    -0.158360    -0.437824
         -0.380488    -1.195472    -0.060904
          0.071081    -0.087220    -0.580080
    site 12:
         -1.121096     0.000377     0.003292
         -0.000590    -1.130490     0.002594
         -0.005633    -0.000104    -1.343988
    site 13:
         -1.120584     0.000000     0.004495
          0.000000    -1.132282     0.000162
         -0.001593    -0.000000    -1.332559
    site 14:
         -0.756264     0.096607     0.096657
          0.118587    -1.005357    -0.029741
          0.082170    -0.050607    -1.526481
    site 15:
         -1.121096    -0.000377     0.003292
          0.000591    -1.130490    -0.002590
         -0.005633     0.000107    -1.343988
    site 16:
         -1.119716    -0.000000     0.006188
         -0.000000    -1.133097     0.000049
          0.000505     0.000002    -1.333596
    site 17:
         -0.756257    -0.096600     0.096654
         -0.118580    -1.005366     0.029754
          0.082166     0.050619    -1.526479
    site 18:
         -1.119020     0.000030     0.008145
          0.000015    -1.133905    -0.000709
          0.003336     0.000012    -1.332893
    site 19:
         -1.119716     0.000001     0.006188
          0.000001    -1.133097    -0.000045
          0.000505     0.000002    -1.333596
    site 20:
         -1.117431     0.008268     0.003738
         -0.004576    -1.131363     0.015940
          0.009786     0.004808    -1.288011
    site 21:
         -1.119020    -0.000029     0.008145
         -0.000014    -1.133905     0.000713
          0.003336    -0.000008    -1.332893
    site 22:
         -1.120584    -0.000000     0.004495
         -0.000000    -1.132282    -0.000158
         -0.001593     0.000004    -1.332559
    site 23:
         -1.117430    -0.008267     0.003739
          0.004576    -1.131363    -0.015937
          0.009787    -0.004805    -1.288011
    site 24:
          1.119225    -0.000003    -0.007414
          0.000001     1.133436    -0.000090
         -0.001738    -0.000002     1.334242
    site 25:
          1.121085     0.000029    -0.002734
         -0.000012     1.131225    -0.000429
          0.003415     0.000009     1.331597
    site 26:
          1.120667     0.007986     0.000996
          0.004870     1.121448     0.011632
          0.008596     0.002836     1.330102
    site 27:
          1.119958    -0.000002    -0.005298
         -0.000002     1.132505    -0.000028
          0.000488     0.000003     1.332652
    site 28:
          1.120667    -0.007986     0.000997
         -0.004870     1.121448    -0.011636
          0.008596    -0.002840     1.330101
    site 29:
          1.043769     0.002712     0.036712
         -0.032970     1.279756     0.030133
         -0.010842     0.017201     1.187321
    site 30:
          1.121085    -0.000029    -0.002734
          0.000012     1.131225     0.000425
          0.003415    -0.000013     1.331597
    site 31:
          1.119225     0.000003    -0.007414
         -0.000002     1.133436     0.000086
         -0.001738    -0.000002     1.334242
    site 32:
          1.118642    -0.000351    -0.010889
          0.000065     1.135766    -0.001218
         -0.006605     0.000020     1.330539
    site 33:
          1.119958     0.000002    -0.005298
          0.000002     1.132505     0.000024
          0.000488    -0.000007     1.332652
    site 34:
          1.043768    -0.002721     0.036713
          0.032962     1.279758    -0.030130
         -0.010841    -0.017200     1.187320
    site 35:
          1.118642     0.000351    -0.010889
         -0.000066     1.135766     0.001214
         -0.006605    -0.000023     1.330539
  Z* charge neutrality: 0.00192100 e pre-enforcement
  ε∞ is read to err by 0.009931, Z* by 0.002425 e
```

This build chooses its own k-points for the field. Its relative estimates, times the values, put the error of ε∞ at 0.00993 and that of the charges at 0.00243 e.

The principal values of the electronic permittivity ε∞ are 2.870, 3.819 and 4.322, with a mean of 3.670. Their square roots, 1.694, 1.954 and 2.079, are the refractive indices well below the gap and above the vibrations.

## Born charges

A Born charge Z*(αβ) is the dipole along α that appears for each Å that the atom moves along β, which is also the force along β in a field along α. The charges have to sum to zero over the cell. Our DFT code's raw ones missed that by 0.0019 e, which it took off itself. The printed tensors come to the following in e, for one atom of each site:

| Site | Atoms | Mean | Principal values of the symmetric part |
| --- | --- | --- | --- |
| Cu1 | 2 | 0.652 | 0.13 0.78 1.05 |
| Cu2 | 2 | 0.647 | 0.14 0.63 1.17 |
| Cu3 | 2 | 0.494 | 0.18 0.30 1.00 |
| Cu6 | 2 | 0.464 | 0.10 0.31 0.98 |
| Se1 | 2 | -1.143 | -1.86 -1.09 -0.47 |
| Se3 | 2 | -1.197 | -1.94 -1.09 -0.55 |
| Br1 | 2 | -1.199 | -1.34 -1.13 -1.12 |
| Br2 | 2 | -1.195 | -1.33 -1.13 -1.12 |
| Br3 | 2 | -1.096 | -1.54 -1.04 -0.71 |
| Br5 | 2 | -1.195 | -1.33 -1.13 -1.12 |
| Br7 | 2 | -1.195 | -1.33 -1.13 -1.12 |
| Br9 | 2 | -1.179 | -1.29 -1.13 -1.12 |
| Rb1 | 2 | 1.196 | 1.12 1.13 1.33 |
| Rb2 | 2 | 1.195 | 1.12 1.13 1.33 |
| Rb3 | 2 | 1.191 | 1.11 1.13 1.33 |
| Rb4 | 2 | 1.195 | 1.12 1.13 1.33 |
| Rb6 | 2 | 1.170 | 1.04 1.18 1.29 |
| Rb9 | 2 | 1.195 | 1.12 1.14 1.33 |

The mean Born charges are +0.56 on Cu (nominally +1), -1.17 on Se (nominally -2), -1.18 on Br (nominally -1) and +1.19 on Rb (nominally +1). A Born charge differs from the ion's own charge because electrons shift along the bonds as their lengths change. The nominal charges are only those assumed for the formula, and needn't be the ions' own.

## The lattice's part

In a slow field the ions move too, along the modes that were calculated for the vibrations at Γ. A mode with the mass-weighted eigenvector e has the dipole p(α) = Σ Z*(αβ) e(β)/√m, summed over the atoms, and adds 4π(e²/4πε₀) p(α) p(β)/(V ω²) to the permittivity, where e²/4πε₀ = 14.400 eV Å.

For the mode that adds most, at 98 cm⁻¹ (A), |p|² is 0.24697 e²/amu, ω² is 0.03503 eV/Å²/amu and V is 1180.72 Å³. So it adds 4π × 14.400 × 0.24697/(1180.72 × 0.03503) = 1.080 to the trace, or 0.360 to the mean. All the real modes that carry a dipole follow.

| cm⁻¹ | Symmetry | Dipole p (e/√amu) | Δε xx | yy | zz | yz | xz | xy | Mean |
| --- | --- | --- | --- | --- | --- | --- | --- | --- | --- |
| 9.3 | A | 0.0000 -0.0030 0.0000 | 0.000 | 0.004 | 0.000 | 0.000 | 0.000 | 0.000 | 0.001 |
| 12.1 | B | -0.0091 0.0000 -0.0053 | 0.024 | 0.000 | 0.008 | 0.000 | 0.014 | 0.000 | 0.011 |
| 15.0 | B | -0.0134 0.0000 -0.0067 | 0.033 | 0.000 | 0.008 | 0.000 | 0.017 | 0.000 | 0.014 |
| 15.4 | A | 0.0000 0.0013 0.0000 | 0.000 | 0.000 | 0.000 | 0.000 | 0.000 | 0.000 | 0.000 |
| 20.1 | A | 0.0000 0.0096 0.0000 | 0.000 | 0.010 | 0.000 | 0.000 | 0.000 | 0.000 | 0.003 |
| 22.7 | B | 0.0239 0.0000 0.0112 | 0.046 | 0.000 | 0.010 | 0.000 | 0.022 | 0.000 | 0.019 |
| 23.3 | B | -0.0013 0.0000 -0.0064 | 0.000 | 0.000 | 0.003 | 0.000 | 0.001 | 0.000 | 0.001 |
| 25.4 | A | 0.0000 -0.0059 0.0000 | 0.000 | 0.002 | 0.000 | 0.000 | 0.000 | 0.000 | 0.001 |
| 28.6 | B | -0.0240 0.0000 -0.0142 | 0.029 | 0.000 | 0.010 | 0.000 | 0.017 | 0.000 | 0.013 |
| 29.2 | A | 0.0000 0.0093 0.0000 | 0.000 | 0.004 | 0.000 | 0.000 | 0.000 | 0.000 | 0.001 |
| 30.9 | B | 0.0028 0.0000 -0.0023 | 0.000 | 0.000 | 0.000 | 0.000 | 0.000 | 0.000 | 0.000 |
| 31.4 | A | 0.0000 -0.0014 0.0000 | 0.000 | 0.000 | 0.000 | 0.000 | 0.000 | 0.000 | 0.000 |
| 35.3 | B | -0.0242 0.0000 -0.0040 | 0.020 | 0.000 | 0.001 | 0.000 | 0.003 | 0.000 | 0.007 |
| 35.5 | A | 0.0000 0.0020 0.0000 | 0.000 | 0.000 | 0.000 | 0.000 | 0.000 | 0.000 | 0.000 |
| 35.7 | A | 0.0000 -0.0094 0.0000 | 0.000 | 0.003 | 0.000 | 0.000 | 0.000 | 0.000 | 0.001 |
| 39.9 | A | 0.0000 -0.0214 0.0000 | 0.000 | 0.012 | 0.000 | 0.000 | 0.000 | 0.000 | 0.004 |
| 42.5 | B | 0.0728 0.0000 -0.0040 | 0.122 | 0.000 | 0.000 | 0.000 | -0.007 | 0.000 | 0.041 |
| 42.5 | A | 0.0000 0.0323 0.0000 | 0.000 | 0.024 | 0.000 | 0.000 | 0.000 | 0.000 | 0.008 |
| 43.2 | B | -0.0048 0.0000 -0.0183 | 0.001 | 0.000 | 0.007 | 0.000 | 0.002 | 0.000 | 0.003 |
| 45.5 | B | 0.0026 0.0000 0.0110 | 0.000 | 0.000 | 0.002 | 0.000 | 0.001 | 0.000 | 0.001 |
| 45.9 | A | 0.0000 0.0428 0.0000 | 0.000 | 0.036 | 0.000 | 0.000 | 0.000 | 0.000 | 0.012 |
| 48.7 | B | 0.0833 0.0000 -0.0111 | 0.122 | 0.000 | 0.002 | 0.000 | -0.016 | 0.000 | 0.041 |
| 49.6 | B | -0.0729 0.0000 -0.0109 | 0.090 | 0.000 | 0.002 | 0.000 | 0.013 | 0.000 | 0.031 |
| 51.1 | A | 0.0000 0.0411 0.0000 | 0.000 | 0.027 | 0.000 | 0.000 | 0.000 | 0.000 | 0.009 |
| 51.8 | B | 0.0003 0.0000 0.0113 | 0.000 | 0.000 | 0.002 | 0.000 | 0.000 | 0.000 | 0.001 |
| 52.9 | B | -0.0946 0.0000 -0.0094 | 0.134 | 0.000 | 0.001 | 0.000 | 0.013 | 0.000 | 0.045 |
| 54.2 | A | 0.0000 -0.0017 0.0000 | 0.000 | 0.000 | 0.000 | 0.000 | 0.000 | 0.000 | 0.000 |
| 54.8 | A | 0.0000 -0.0401 0.0000 | 0.000 | 0.022 | 0.000 | 0.000 | 0.000 | 0.000 | 0.007 |
| 56.4 | B | 0.0156 0.0000 0.0004 | 0.003 | 0.000 | 0.000 | 0.000 | 0.000 | 0.000 | 0.001 |
| 56.8 | A | 0.0000 -0.0106 0.0000 | 0.000 | 0.001 | 0.000 | 0.000 | 0.000 | 0.000 | 0.000 |
| 57.9 | A | 0.0000 -0.0183 0.0000 | 0.000 | 0.004 | 0.000 | 0.000 | 0.000 | 0.000 | 0.001 |
| 60.5 | A | 0.0000 0.0158 0.0000 | 0.000 | 0.003 | 0.000 | 0.000 | 0.000 | 0.000 | 0.001 |
| 60.8 | B | 0.0852 0.0000 0.0366 | 0.082 | 0.000 | 0.015 | 0.000 | 0.035 | 0.000 | 0.032 |
| 61.7 | A | 0.0000 -0.0177 0.0000 | 0.000 | 0.003 | 0.000 | 0.000 | 0.000 | 0.000 | 0.001 |
| 66.4 | B | 0.0007 0.0000 0.0063 | 0.000 | 0.000 | 0.000 | 0.000 | 0.000 | 0.000 | 0.000 |
| 69.2 | B | 0.0240 0.0000 -0.0273 | 0.005 | 0.000 | 0.006 | 0.000 | -0.006 | 0.000 | 0.004 |
| 69.8 | A | 0.0000 -0.0036 0.0000 | 0.000 | 0.000 | 0.000 | 0.000 | 0.000 | 0.000 | 0.000 |
| 72.5 | B | 0.0585 0.0000 0.0507 | 0.027 | 0.000 | 0.020 | 0.000 | 0.024 | 0.000 | 0.016 |
| 73.5 | B | 0.0883 0.0000 0.0287 | 0.060 | 0.000 | 0.006 | 0.000 | 0.020 | 0.000 | 0.022 |
| 73.8 | A | 0.0000 -0.0104 0.0000 | 0.000 | 0.001 | 0.000 | 0.000 | 0.000 | 0.000 | 0.000 |
| 77.3 | A | 0.0000 0.0186 0.0000 | 0.000 | 0.002 | 0.000 | 0.000 | 0.000 | 0.000 | 0.001 |
| 78.4 | B | 0.0462 0.0000 -0.0929 | 0.014 | 0.000 | 0.059 | 0.000 | -0.029 | 0.000 | 0.024 |
| 78.9 | A | 0.0000 -0.0162 0.0000 | 0.000 | 0.002 | 0.000 | 0.000 | 0.000 | 0.000 | 0.001 |
| 79.7 | B | 0.0396 0.0000 0.0441 | 0.010 | 0.000 | 0.013 | 0.000 | 0.011 | 0.000 | 0.008 |
| 81.4 | A | 0.0000 0.0137 0.0000 | 0.000 | 0.001 | 0.000 | 0.000 | 0.000 | 0.000 | 0.000 |
| 82.3 | B | -0.1614 0.0000 -0.1422 | 0.160 | 0.000 | 0.124 | 0.000 | 0.141 | 0.000 | 0.095 |
| 83.4 | A | 0.0000 -0.0061 0.0000 | 0.000 | 0.000 | 0.000 | 0.000 | 0.000 | 0.000 | 0.000 |
| 84.7 | B | -0.0907 0.0000 -0.0916 | 0.048 | 0.000 | 0.049 | 0.000 | 0.048 | 0.000 | 0.032 |
| 87.0 | A | 0.0000 0.0001 0.0000 | 0.000 | 0.000 | 0.000 | 0.000 | 0.000 | 0.000 | 0.000 |
| 87.8 | B | 0.1224 0.0000 -0.0977 | 0.081 | 0.000 | 0.052 | 0.000 | -0.065 | 0.000 | 0.044 |
| 89.7 | A | 0.0000 -0.0172 0.0000 | 0.000 | 0.002 | 0.000 | 0.000 | 0.000 | 0.000 | 0.001 |
| 90.7 | B | 0.1090 0.0000 0.1450 | 0.060 | 0.000 | 0.107 | 0.000 | 0.080 | 0.000 | 0.056 |
| 93.0 | A | 0.0000 0.1053 0.0000 | 0.000 | 0.053 | 0.000 | 0.000 | 0.000 | 0.000 | 0.018 |
| 93.3 | B | -0.2905 0.0000 -0.1245 | 0.404 | 0.000 | 0.074 | 0.000 | 0.173 | 0.000 | 0.160 |
| 94.7 | B | -0.2779 0.0000 0.1143 | 0.359 | 0.000 | 0.061 | 0.000 | -0.148 | 0.000 | 0.140 |
| 94.7 | A | 0.0000 0.2414 0.0000 | 0.000 | 0.271 | 0.000 | 0.000 | 0.000 | 0.000 | 0.090 |
| 95.4 | A | 0.0000 -0.0091 0.0000 | 0.000 | 0.000 | 0.000 | 0.000 | 0.000 | 0.000 | 0.000 |
| 96.2 | B | 0.1861 0.0000 -0.1523 | 0.156 | 0.000 | 0.104 | 0.000 | -0.128 | 0.000 | 0.087 |
| 96.7 | B | 0.0742 0.0000 -0.1084 | 0.025 | 0.000 | 0.052 | 0.000 | -0.036 | 0.000 | 0.026 |
| 97.6 | A | 0.0000 -0.4970 0.0000 | 0.000 | 1.080 | 0.000 | 0.000 | 0.000 | 0.000 | 0.360 |
| 98.0 | A | 0.0000 0.0226 0.0000 | 0.000 | 0.002 | 0.000 | 0.000 | 0.000 | 0.000 | 0.001 |
| 98.3 | A | 0.0000 -0.1810 0.0000 | 0.000 | 0.141 | 0.000 | 0.000 | 0.000 | 0.000 | 0.047 |
| 98.4 | B | -0.0060 0.0000 0.0343 | 0.000 | 0.000 | 0.005 | 0.000 | -0.001 | 0.000 | 0.002 |
| 99.6 | B | -0.0024 0.0000 -0.0356 | 0.000 | 0.000 | 0.005 | 0.000 | 0.000 | 0.000 | 0.002 |
| 99.6 | A | 0.0000 -0.0084 0.0000 | 0.000 | 0.000 | 0.000 | 0.000 | 0.000 | 0.000 | 0.000 |
| 100.2 | A | 0.0000 -0.0191 0.0000 | 0.000 | 0.002 | 0.000 | 0.000 | 0.000 | 0.000 | 0.001 |
| 100.7 | B | 0.2126 0.0000 -0.1025 | 0.186 | 0.000 | 0.043 | 0.000 | -0.090 | 0.000 | 0.076 |
| 100.9 | B | 0.0727 0.0000 -0.0642 | 0.022 | 0.000 | 0.017 | 0.000 | -0.019 | 0.000 | 0.013 |
| 101.2 | A | 0.0000 -0.0221 0.0000 | 0.000 | 0.002 | 0.000 | 0.000 | 0.000 | 0.000 | 0.001 |
| 101.7 | A | 0.0000 -0.0284 0.0000 | 0.000 | 0.003 | 0.000 | 0.000 | 0.000 | 0.000 | 0.001 |
| 102.0 | B | 0.0046 0.0000 -0.0110 | 0.000 | 0.000 | 0.000 | 0.000 | 0.000 | 0.000 | 0.000 |
| 102.5 | A | 0.0000 0.0084 0.0000 | 0.000 | 0.000 | 0.000 | 0.000 | 0.000 | 0.000 | 0.000 |
| 103.0 | B | 0.0001 0.0000 0.0015 | 0.000 | 0.000 | 0.000 | 0.000 | 0.000 | 0.000 | 0.000 |
| 103.4 | B | -0.0664 0.0000 0.4581 | 0.017 | 0.000 | 0.819 | 0.000 | -0.119 | 0.000 | 0.279 |
| 103.9 | A | 0.0000 -0.0623 0.0000 | 0.000 | 0.015 | 0.000 | 0.000 | 0.000 | 0.000 | 0.005 |
| 107.1 | A | 0.0000 -0.0320 0.0000 | 0.000 | 0.004 | 0.000 | 0.000 | 0.000 | 0.000 | 0.001 |
| 107.6 | B | -0.1858 0.0000 -0.2598 | 0.124 | 0.000 | 0.243 | 0.000 | 0.174 | 0.000 | 0.122 |
| 108.7 | A | 0.0000 0.0920 0.0000 | 0.000 | 0.030 | 0.000 | 0.000 | 0.000 | 0.000 | 0.010 |
| 110.5 | B | -0.0124 0.0000 0.2394 | 0.001 | 0.000 | 0.196 | 0.000 | -0.010 | 0.000 | 0.065 |
| 114.2 | A | 0.0000 0.1907 0.0000 | 0.000 | 0.116 | 0.000 | 0.000 | 0.000 | 0.000 | 0.039 |
| 115.0 | B | 0.0534 0.0000 -0.0038 | 0.009 | 0.000 | 0.000 | 0.000 | -0.001 | 0.000 | 0.003 |
| 120.8 | A | 0.0000 -0.0464 0.0000 | 0.000 | 0.006 | 0.000 | 0.000 | 0.000 | 0.000 | 0.002 |
| 122.0 | A | 0.0000 0.0596 0.0000 | 0.000 | 0.010 | 0.000 | 0.000 | 0.000 | 0.000 | 0.003 |
| 124.0 | B | -0.0136 0.0000 -0.0653 | 0.000 | 0.000 | 0.012 | 0.000 | 0.002 | 0.000 | 0.004 |
| 128.0 | B | 0.1131 0.0000 0.0015 | 0.033 | 0.000 | 0.000 | 0.000 | 0.000 | 0.000 | 0.011 |
| 128.5 | A | 0.0000 0.0023 0.0000 | 0.000 | 0.000 | 0.000 | 0.000 | 0.000 | 0.000 | 0.000 |
| 134.3 | B | 0.0361 0.0000 -0.0286 | 0.003 | 0.000 | 0.002 | 0.000 | -0.002 | 0.000 | 0.002 |
| 135.7 | A | 0.0000 0.0285 0.0000 | 0.000 | 0.002 | 0.000 | 0.000 | 0.000 | 0.000 | 0.001 |
| 142.4 | B | 0.0563 0.0000 -0.0885 | 0.007 | 0.000 | 0.016 | 0.000 | -0.010 | 0.000 | 0.008 |
| 151.0 | A | 0.0000 -0.0001 0.0000 | 0.000 | 0.000 | 0.000 | 0.000 | 0.000 | 0.000 | 0.000 |
| 161.3 | A | 0.0000 -0.0180 0.0000 | 0.000 | 0.001 | 0.000 | 0.000 | 0.000 | 0.000 | 0.000 |
| 164.9 | B | 0.0115 0.0000 -0.0355 | 0.000 | 0.000 | 0.002 | 0.000 | -0.001 | 0.000 | 0.001 |
| 180.2 | B | -0.2078 0.0000 0.0094 | 0.055 | 0.000 | 0.000 | 0.000 | -0.003 | 0.000 | 0.019 |
| 184.9 | B | -0.1175 0.0000 -0.0620 | 0.017 | 0.000 | 0.005 | 0.000 | 0.009 | 0.000 | 0.007 |
| 188.1 | B | 0.0956 0.0000 -0.0092 | 0.011 | 0.000 | 0.000 | 0.000 | -0.001 | 0.000 | 0.004 |
| 192.4 | A | 0.0000 -0.0421 0.0000 | 0.000 | 0.002 | 0.000 | 0.000 | 0.000 | 0.000 | 0.001 |
| 200.6 | B | 0.0067 0.0000 -0.2039 | 0.000 | 0.000 | 0.043 | 0.000 | -0.001 | 0.000 | 0.014 |
| 216.6 | A | 0.0000 -0.0381 0.0000 | 0.000 | 0.001 | 0.000 | 0.000 | 0.000 | 0.000 | 0.000 |
| 222.7 | A | 0.0000 0.0728 0.0000 | 0.000 | 0.004 | 0.000 | 0.000 | 0.000 | 0.000 | 0.001 |
| 246.2 | A | 0.0000 -0.1995 0.0000 | 0.000 | 0.027 | 0.000 | 0.000 | 0.000 | 0.000 | 0.009 |
| 256.9 | B | -0.3392 0.0000 0.0264 | 0.073 | 0.000 | 0.000 | 0.000 | -0.006 | 0.000 | 0.024 |
| 257.1 | A | 0.0000 0.1622 0.0000 | 0.000 | 0.017 | 0.000 | 0.000 | 0.000 | 0.000 | 0.006 |
| 273.3 | B | -0.0550 0.0000 0.0076 | 0.002 | 0.000 | 0.000 | 0.000 | 0.000 | 0.000 | 0.001 |
| 297.8 | B | -0.0958 0.0000 -0.0796 | 0.004 | 0.000 | 0.003 | 0.000 | 0.004 | 0.000 | 0.002 |
| 303.1 | A | 0.0000 -0.1333 0.0000 | 0.000 | 0.008 | 0.000 | 0.000 | 0.000 | 0.000 | 0.003 |

With ε∞, the static permittivity is:

```
7.001  0.000  0.115
0.000  5.783  0.000
0.115  0.000  5.083
```

Its principal values are 5.08, 5.78 and 7.01, with a mean of 5.96, of which the lattice gives 38%. It is the value at fixed cell shape, harmonic and at 0 K.

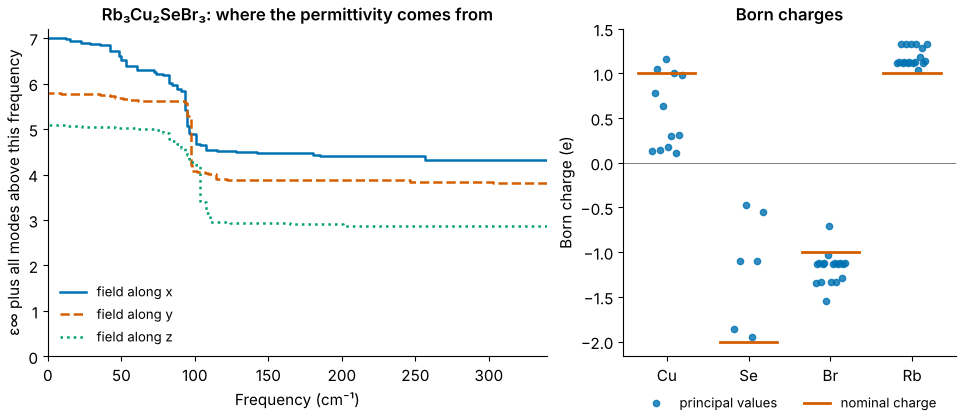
Left: the diagonal entries of the permittivity of polymorph S1 of Rb3Cu2SeBr3, as ε∞ plus what each real polar mode adds, summed from the highest mode down, so that they reach the static values at zero frequency. Right: the three principal values of the Born charge of each site, by element.

## Longitudinal modes

A long longitudinal wave of polarisation carries its own field, which stiffens it. For a wave along the unit vector q, the dynamical matrix gains 4π(e²/4πε₀) (q·p)(q·p)′/(V q·ε∞·q) between any two polar modes. The table has the polar modes' frequencies in cm⁻¹, in order, without that field and for waves along each axis. A row needn't be one mode throughout, since the field mixes them.

| No field | q along x | q along y | q along z |
| --- | --- | --- | --- |
| 9.3 | 9.3 | 9.3 | 9.3 |
| 12.1 | 12.1 | 12.1 | 12.1 |
| 15.0 | 15.1 | 15.0 | 15.0 |
| 15.4 | 15.4 | 15.4 | 15.4 |
| 20.1 | 20.1 | 20.1 | 20.1 |
| 22.7 | 22.8 | 22.7 | 22.8 |
| 23.3 | 23.3 | 23.3 | 23.3 |
| 25.4 | 25.4 | 25.4 | 25.4 |
| 28.6 | 28.6 | 28.6 | 28.6 |
| 29.2 | 29.2 | 29.2 | 29.2 |
| 30.9 | 30.9 | 30.9 | 30.9 |
| 31.4 | 31.4 | 31.4 | 31.4 |
| 35.3 | 35.4 | 35.3 | 35.3 |
| 35.5 | 35.5 | 35.5 | 35.5 |
| 35.7 | 35.7 | 35.7 | 35.7 |
| 39.9 | 39.9 | 39.9 | 39.9 |
| 42.5 | 42.5 | 42.5 | 42.5 |
| 42.5 | 42.8 | 42.6 | 42.5 |
| 43.2 | 43.2 | 43.2 | 43.2 |
| 45.5 | 45.5 | 45.5 | 45.5 |
| 45.9 | 45.9 | 46.0 | 45.9 |
| 48.7 | 48.9 | 48.7 | 48.7 |
| 49.6 | 50.0 | 49.6 | 49.6 |
| 51.1 | 51.1 | 51.2 | 51.1 |
| 51.8 | 51.8 | 51.8 | 51.8 |
| 52.9 | 53.4 | 52.9 | 52.9 |
| 54.2 | 54.2 | 54.2 | 54.2 |
| 54.8 | 54.8 | 54.9 | 54.8 |
| 56.4 | 56.4 | 56.4 | 56.4 |
| 56.8 | 56.8 | 56.8 | 56.8 |
| 57.9 | 57.9 | 57.9 | 57.9 |
| 60.5 | 60.5 | 60.5 | 60.5 |
| 60.8 | 61.1 | 60.8 | 60.9 |
| 61.7 | 61.7 | 61.7 | 61.7 |
| 66.4 | 66.4 | 66.4 | 66.4 |
| 69.2 | 69.2 | 69.2 | 69.2 |
| 69.8 | 69.8 | 69.8 | 69.8 |
| 72.5 | 72.6 | 72.5 | 72.6 |
| 73.5 | 73.8 | 73.5 | 73.5 |
| 73.8 | 73.8 | 73.8 | 73.8 |
| 77.3 | 77.3 | 77.3 | 77.3 |
| 78.4 | 78.4 | 78.4 | 78.6 |
| 78.9 | 78.9 | 78.9 | 78.9 |
| 79.7 | 79.8 | 79.7 | 79.8 |
| 81.4 | 81.4 | 81.4 | 81.4 |
| 82.3 | 82.9 | 82.3 | 82.9 |
| 83.4 | 83.4 | 83.4 | 83.4 |
| 84.7 | 84.9 | 84.7 | 85.0 |
| 87.0 | 87.0 | 87.0 | 87.0 |
| 87.8 | 88.1 | 87.8 | 88.0 |
| 89.7 | 89.7 | 89.7 | 89.7 |
| 90.7 | 90.9 | 90.7 | 91.2 |
| 93.0 | 93.0 | 93.1 | 93.0 |
| 93.3 | 93.9 | 93.3 | 93.6 |
| 94.7 | 94.7 | 94.7 | 94.7 |
| 94.7 | 95.4 | 95.2 | 94.9 |
| 95.4 | 95.7 | 95.4 | 95.4 |
| 96.2 | 96.6 | 96.2 | 96.5 |
| 96.7 | 97.6 | 96.7 | 97.2 |
| 97.6 | 98.0 | 98.0 | 97.6 |
| 98.0 | 98.3 | 98.2 | 98.0 |
| 98.3 | 98.4 | 98.4 | 98.3 |
| 98.4 | 99.0 | 99.6 | 98.4 |
| 99.6 | 99.6 | 99.6 | 99.6 |
| 99.6 | 99.6 | 100.2 | 99.6 |
| 100.2 | 100.2 | 100.7 | 100.2 |
| 100.7 | 100.8 | 100.9 | 100.8 |
| 100.9 | 101.2 | 101.2 | 100.9 |
| 101.2 | 101.7 | 101.7 | 101.2 |
| 101.7 | 102.0 | 102.0 | 101.7 |
| 102.0 | 102.5 | 102.5 | 102.0 |
| 102.5 | 103.0 | 103.0 | 102.5 |
| 103.0 | 103.1 | 103.4 | 103.0 |
| 103.4 | 103.9 | 103.8 | 103.9 |
| 103.9 | 105.3 | 107.0 | 106.4 |
| 107.1 | 107.1 | 107.6 | 107.1 |
| 107.6 | 108.7 | 107.9 | 108.7 |
| 108.7 | 110.5 | 110.5 | 109.6 |
| 110.5 | 113.0 | 110.9 | 114.2 |
| 114.2 | 114.2 | 115.0 | 115.0 |
| 115.0 | 115.7 | 119.6 | 120.8 |
| 120.8 | 120.8 | 121.2 | 122.0 |
| 122.0 | 122.0 | 123.5 | 123.5 |
| 124.0 | 124.0 | 124.0 | 128.0 |
| 128.0 | 128.5 | 128.0 | 128.5 |
| 128.5 | 128.8 | 128.5 | 131.5 |
| 134.3 | 134.4 | 134.3 | 134.6 |
| 135.7 | 135.7 | 135.8 | 135.7 |
| 142.4 | 142.6 | 142.4 | 143.6 |
| 151.0 | 151.0 | 151.0 | 151.0 |
| 161.3 | 161.3 | 161.3 | 161.3 |
| 164.9 | 164.9 | 164.9 | 165.0 |
| 180.2 | 181.4 | 180.2 | 180.2 |
| 184.9 | 185.4 | 184.9 | 185.1 |
| 188.1 | 188.4 | 188.1 | 188.1 |
| 192.4 | 192.4 | 192.4 | 192.4 |
| 200.6 | 200.6 | 200.6 | 202.6 |
| 216.6 | 216.6 | 216.7 | 216.6 |
| 222.7 | 222.7 | 222.9 | 222.7 |
| 246.2 | 246.2 | 247.1 | 246.2 |
| 256.9 | 257.1 | 256.9 | 256.9 |
| 257.1 | 259.2 | 257.7 | 257.1 |
| 273.3 | 273.4 | 273.3 | 273.3 |
| 297.8 | 298.0 | 297.8 | 298.0 |
| 303.1 | 303.1 | 303.5 | 303.1 |

The Lyddane–Sachs–Teller relation checks the bookkeeping: the product of the squared frequencies with the field, over that without it, has to equal ε(0)/ε∞ along q. Along x the product is 1.620, and 7.001/4.322 = 1.620. Along y the product is 1.514, and 5.783/3.819 = 1.514. Along z the product is 1.771, and 5.083/2.870 = 1.771.

Over all directions the highest polar vibration reaches 303 cm⁻¹, against 303 without the field.

## Error bars

The mean of ε∞ is 3.67 ± 0.01. Worked out again, it changes by 0.010 with ε∞ raised by the program's estimate of its error.

The mean static permittivity is 5.96 ± 0.02. Worked out again, it changes by 0.014 with every frequency raised by 0.29%, as the tests moved the first frozen mode, with its noise added in quadrature; by 0.006 with the Born charges raised by the program's estimate of their error; by 0.010 with ε∞ raised by the program's estimate of its error. In quadrature those give 0.018.

The error bars are numerical, and rounded up. They leave out the functional's own error, which is usually the larger, and all effects of temperature.

```
Our DFT code, r²SCAN, ε∞ and the Born charges: 36 atoms (P2_1 at rest), 5×4×1 k-points, 500 eV, 30 s on one NVIDIA H100 GPU
```

## Limits

The static value is harmonic, at 0 K and fixed cell shape, and leaves out any conduction by ions or electrons. The gap in r²SCAN is 1.03 eV. Such functionals usually make gaps too narrow, which makes ε∞ too high.
